# The vibrations of Hg2Ge3Ru3Pb4F44

The nominal charges in Hg2Ge3Ru3Pb4F44 are Hg +2, Ge +4, Ru +4, Pb +4 and F -1. These are the harmonic vibrations of its low states, in a learned interatomic potential.

## S1, at 0.0 meV/atom

Harmonic phonons, in a supercell of 112 atoms: the mean frequency is 8.82 THz and the highest 24.35 THz.
This small supercell only interpolates most wave vectors, so imaginary modes in it are weak evidence of instability. They came out at q = (0, 0.5, 0), 1.60i THz (its cell is too large to follow); q = (0, 0.5, 0.5), 1.57i THz (its cell is too large to follow); q = (0.5, 0, 0), 1.42i THz (its cell is too large to follow); q = (0.5, 0, 0.5), 1.32i THz (its cell is too large to follow).
On the mesh, 0.9% of the modes came out below 0.3i THz. Imaginary modes count as real in what follows.
The zero-point energy is 54.8 meV/atom. The vibrational free energy is 12.7 meV/atom at 300 K and -241.7 at 900 K, with entropies of 3.18 and 6.20 k per atom.

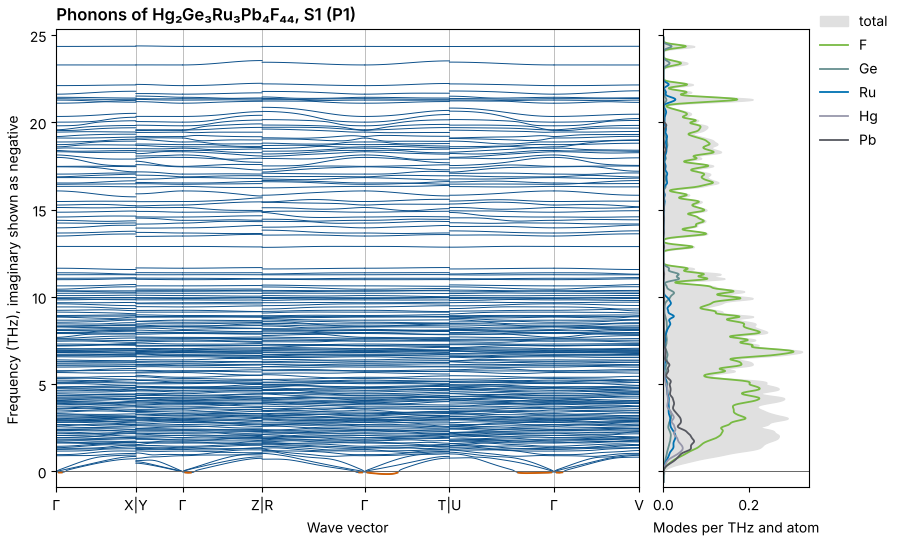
The phonon dispersion of S1, the lowest state, and its density of states by element, from finite displacements in a supercell of 448 atoms in the learned potential, with no splitting of longitudinal and transverse optical modes at Γ. A branch dips to 0.15i THz, but only where it is interpolated: at the wave vectors that the supercell holds, none is imaginary. The search's smaller supercell had given 1.60i THz at q = (0, 0.5, 0), which this one doesn't bear out. The top tenth of the frequency range, which ends near 24.4 THz, is 76% F and 18% Ge by kinetic energy, and the lowest 15% of the modes are 44% F and 26% Pb.

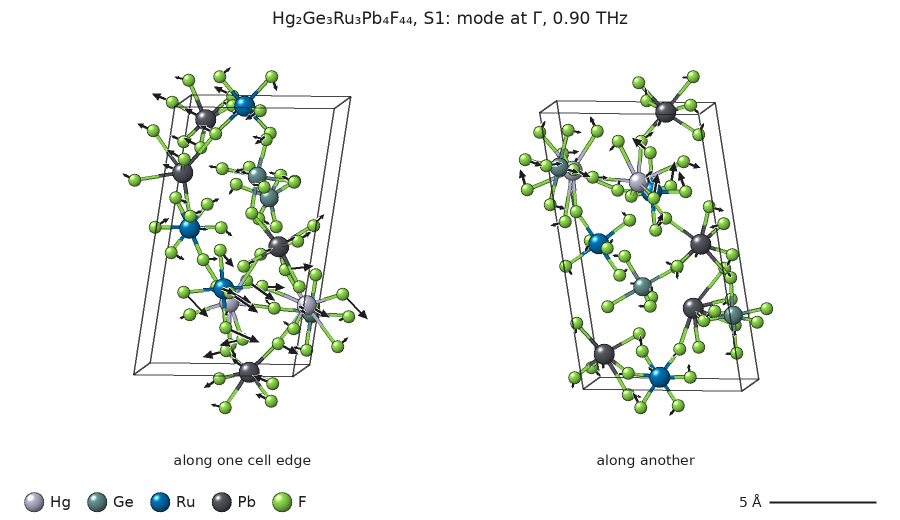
The lowest optical mode at Γ, in S1: 0.90 THz (30 cm⁻¹). By kinetic energy it is 36% F, 27% Pb, 20% Hg and 13% Ru. The arrows give the atoms' displacements, much enlarged and seen along two edges of the cell. Those under 15% of the largest are left out.

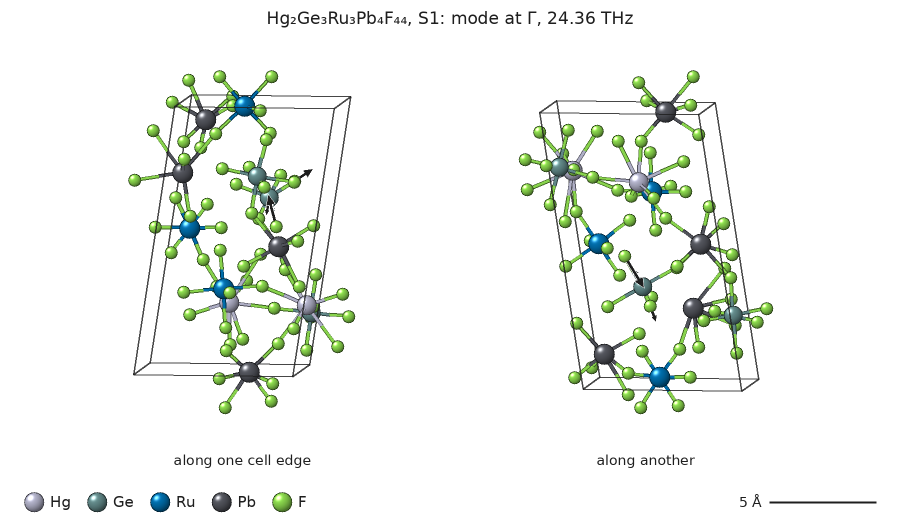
The highest mode at Γ, in S1: 24.36 THz (812 cm⁻¹). By kinetic energy it is 73% F and 27% Ge. The arrows give the atoms' displacements, much enlarged and seen along two edges of the cell. Those under 15% of the largest are left out.

## S25, at +4.2 meV/atom

Harmonic phonons, in a supercell of 112 atoms: the mean frequency is 8.83 THz and the highest 22.74 THz.
This small supercell only interpolates most wave vectors, so imaginary modes in it are weak evidence of instability. They came out at q = (0, 0.5, 0), 1.83i THz (its cell is too large to follow); q = (0, 0.5, 0.5), 1.79i THz (its cell is too large to follow); q = (0.5, 0, 0.5), 1.17i THz (its cell is too large to follow); q = (0.5, 0, 0), 1.03i THz (its cell is too large to follow).
On the mesh, 1.3% of the modes came out below 0.3i THz. Imaginary modes count as real in what follows.
The zero-point energy is 54.9 meV/atom. The vibrational free energy is 13.1 meV/atom at 300 K and -240.4 at 900 K, with entropies of 3.16 and 6.18 k per atom.

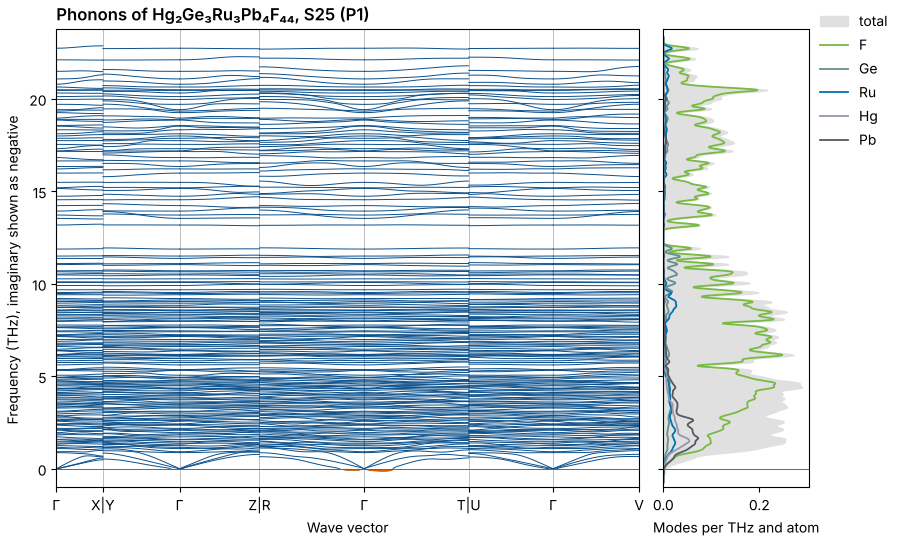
The phonon dispersion of S25, at +4.2 meV/atom, and its density of states by element, from finite displacements in a supercell of 896 atoms in the learned potential, with no splitting of longitudinal and transverse optical modes at Γ. A branch dips to 0.11i THz, but only where it is interpolated: at the wave vectors that the supercell holds, none is imaginary. The search's smaller supercell had given 1.83i THz at q = (0, 0.5, 0), which this one doesn't bear out. The top tenth of the frequency range, which ends near 22.9 THz, is 79% F and 16% Ru by kinetic energy, and the lowest 15% of the modes are 45% F, 27% Pb and 15% Hg.

## S45, at +5.1 meV/atom

Harmonic phonons, in a supercell of 112 atoms: the mean frequency is 8.86 THz and the highest 22.18 THz.
This small supercell only interpolates most wave vectors, so imaginary modes in it are weak evidence of instability. They came out at q = (0.5, 0, 0), 1.34i THz (its cell is too large to follow); q = (0.5, 0, 0.5), 1.33i THz (its cell is too large to follow); q = (0, 0.5, 0.5), 1.17i THz (its cell is too large to follow); q = (0, 0.5, 0), 1.06i THz (its cell is too large to follow).
On the mesh, 1.1% of the modes came out below 0.3i THz. Imaginary modes count as real in what follows.
The zero-point energy is 55.0 meV/atom. The vibrational free energy is 12.4 meV/atom at 300 K and -242.5 at 900 K, with entropies of 3.19 and 6.21 k per atom.

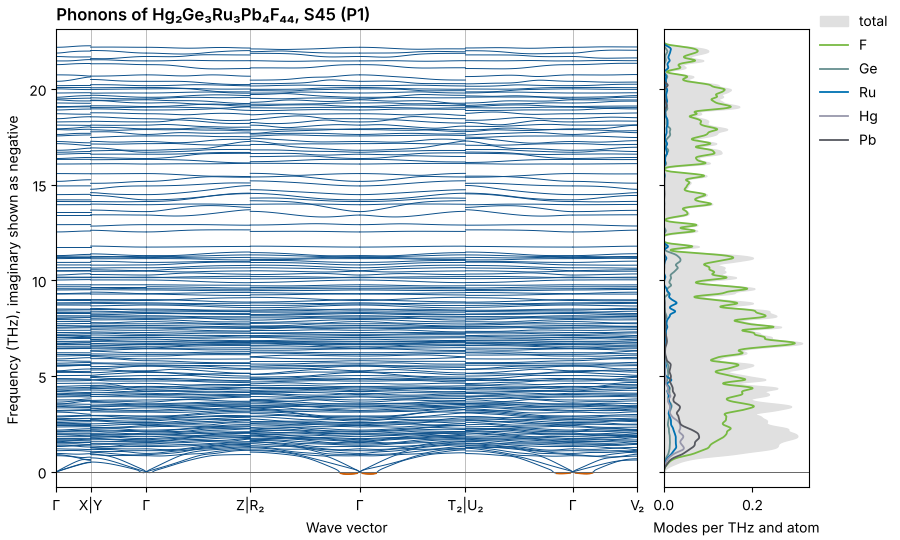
The phonon dispersion of S45, at +5.1 meV/atom, and its density of states by element, from finite displacements in a supercell of 896 atoms in the learned potential, with no splitting of longitudinal and transverse optical modes at Γ. A branch dips to 0.12i THz, but only where it is interpolated: at the wave vectors that the supercell holds, none is imaginary. The search's smaller supercell had given 1.34i THz at q = (0.5, 0, 0), which this one doesn't bear out. The top tenth of the frequency range, which ends near 22.3 THz, is 80% F by kinetic energy, and the lowest 15% of the modes are 46% F and 25% Pb.
